# Inelastic neutron scattering: K3AgSe2O6, polymorph F2

The nominal charges in K3AgSe2O6 are K +1, Ag +1, Se +4 and O -2.

The phonons here are calculated in the learned interatomic potential that was used for the structure search.

A neutron that creates a phonon loses that phonon's energy, so the scattering at each momentum transfer Q maps the spectrum. For one mode of angular frequency ω and eigenvector e, the strength is |Σ b·exp(−Q·U·Q/2)·(Q·e)/√m|²·(n + 1)·ħ/(2ω). Σ runs over the primitive cell's N atoms, b is the natural element's coherent scattering length in pymatgen's table, U the atom's mean square displacement, m its mass and n the mode's occupation. The dynamical matrix is taken at Q with the atoms' positions in its phases, so e already holds the phase factor through which the atoms interfere. S(Q, E) is the sum of the strengths in an energy bin, averaged over the directions of Q, and divided by N and by the bin's width. Modes under 0.1 THz are left out.

Polymorph F2's values are those of ordering F2-1 (P1, 36 atoms) alone. It stands for 100% of the weight at 300 K, which is its own and that of any other orderings that weren't calculated and are assigned to it. It is periodic, so disorder among the sites isn't included.

## Polymorph F2

The phonons are the learned potential's, from a supercell of 324 atoms. In each of 40 shells of Q, 0.25 1/Å thick, 100 vectors were drawn at random. The table gives S(Q, E) in thousandths of fm² per meV and atom, averaged over ranges of Q in 1/Å. Empty rows are skipped. Below the optical modes the scattering comes from few of the vectors, and is the least sure. Warming fills the low modes, but its thermal factor also weakens every one-phonon line, so the warm spectrum can lie under the cold one at high energies.

| Energy (meV) | 20 K, Q 0 to 2 | 20 K, Q 2 to 4 | 20 K, Q 4 to 6 | 20 K, Q 6 to 8 | 20 K, Q 8 to 10 | 300 K, Q 2 to 10 |
| --- | --- | --- | --- | --- | --- | --- |
| 0.0 to 2.6 | 2.3 | 26.8 | 87.3 | 93.6 | 253.1 | 384.8 |
| 2.6 to 5.2 | 7.1 | 73.6 | 186.0 | 281.9 | 418.9 | 470.2 |
| 5.2 to 7.8 | 6.9 | 57.6 | 157.2 | 253.7 | 357.4 | 300.6 |
| 7.8 to 10.4 | 6.4 | 52.2 | 151.5 | 230.2 | 336.3 | 228.6 |
| 10.4 to 13.0 | 6.6 | 47.6 | 145.1 | 221.9 | 318.1 | 185.9 |
| 13.0 to 15.6 | 5.7 | 43.0 | 117.0 | 187.7 | 271.7 | 134.0 |
| 15.6 to 18.2 | 5.5 | 36.9 | 95.8 | 158.7 | 219.4 | 98.5 |
| 18.2 to 20.8 | 3.5 | 22.2 | 57.1 | 92.0 | 130.6 | 51.2 |
| 20.8 to 23.4 | 2.3 | 16.2 | 42.9 | 69.3 | 99.3 | 34.8 |
| 23.4 to 26.0 | 1.9 | 10.9 | 28.7 | 48.1 | 70.1 | 23.3 |
| 26.0 to 28.6 | 1.9 | 12.3 | 31.8 | 53.6 | 70.5 | 21.0 |
| 28.6 to 31.2 | 0.2 | 1.6 | 4.2 | 5.9 | 10.6 | 2.7 |
| 31.2 to 33.8 | 0.4 | 1.9 | 4.2 | 9.0 | 10.6 | 2.9 |
| 33.8 to 36.4 | 0.5 | 3.1 | 7.0 | 11.1 | 16.6 | 4.0 |
| 41.6 to 44.2 | 1.0 | 6.1 | 14.8 | 25.6 | 33.8 | 6.8 |
| 44.2 to 46.8 | 2.0 | 12.0 | 27.9 | 49.0 | 66.8 | 15.8 |
| 46.8 to 49.4 | 0.8 | 4.7 | 12.8 | 20.7 | 28.5 | 7.5 |
| 49.4 to 52.0 | 0.8 | 5.0 | 11.8 | 22.1 | 28.7 | 6.8 |
| 52.0 to 54.6 | 0.7 | 4.4 | 12.1 | 22.7 | 29.4 | 6.6 |
| 54.6 to 57.2 | 1.1 | 7.6 | 18.2 | 30.9 | 46.4 | 10.6 |
| 57.2 to 59.8 | 0.3 | 2.2 | 5.9 | 9.2 | 13.1 | 3.1 |
| 59.8 to 62.4 | 0.3 | 1.9 | 4.2 | 7.7 | 10.2 | 2.5 |
| 62.4 to 65.0 | 0.1 | 0.3 | 1.0 | 1.8 | 2.2 | 0.5 |
| 85.8 to 88.4 | 0.0 | 0.4 | 1.2 | 1.7 | 2.5 | 0.6 |
| 88.4 to 91.0 | 0.2 | 1.8 | 3.7 | 6.8 | 9.5 | 2.0 |
| 91.0 to 93.6 | 0.3 | 2.6 | 6.0 | 10.8 | 14.4 | 3.5 |
| 93.6 to 96.2 | 0.6 | 4.7 | 9.4 | 19.3 | 26.0 | 6.2 |
| 96.2 to 98.8 | 0.7 | 5.3 | 11.2 | 21.9 | 27.0 | 6.9 |
| 98.8 to 101.4 | 0.3 | 2.1 | 4.7 | 8.4 | 12.2 | 2.9 |
| 101.4 to 104.0 | 0.9 | 4.3 | 9.3 | 19.2 | 25.6 | 5.8 |
| 104.0 to 106.6 | 0.7 | 3.3 | 6.8 | 14.0 | 19.2 | 4.6 |
| 106.6 to 109.2 | 0.2 | 0.8 | 1.7 | 3.6 | 5.1 | 1.2 |

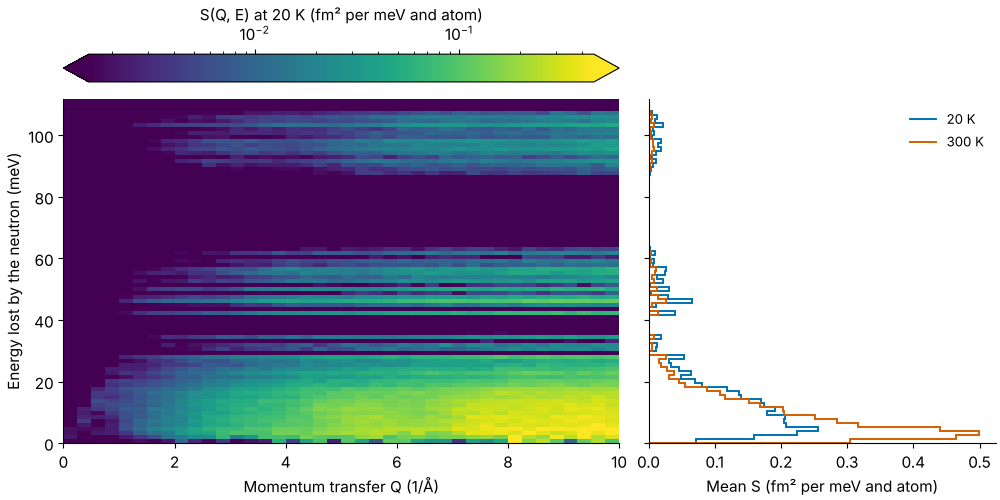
The coherent one-phonon scattering by a powder of F2 at 20 K (left, on a logarithmic scale), and its mean over Q from 2 to 10 1/Å at two temperatures (right). The speckle comes from sampling 100 vectors in each shell of Q.

These are the peaks of the mean spectrum at 20 K. A peak is a bin, 1.30 meV wide, that stands over three combined standard errors above the dip between it and any higher one. The search starts after the first bin that lies wholly above 0.1 THz, and at most the ten highest are listed.

| Energy (meV) | THz | S (fm² per meV and atom) | Standard error of S over ten batches of directions |
| --- | --- | --- | --- |
| 4.5 | 1.10 | 0.2561 | ±0.0042 |
| 11.0 | 2.67 | 0.1915 | ±0.0032 |
| 22.7 | 5.50 | 0.0647 | ±0.0015 |
| 27.9 | 6.76 | 0.0539 | ±0.0008 |
| 42.2 | 10.21 | 0.0401 | ±0.0005 |
| 46.1 | 11.16 | 0.0659 | ±0.0011 |
| 50.0 | 12.10 | 0.0314 | ±0.0004 |
| 52.6 | 12.73 | 0.0213 | ±0.0005 |
| 56.5 | 13.67 | 0.0267 | ±0.0006 |
| 103.3 | 24.98 | 0.0223 | ±0.0003 |

## Limits

As a test, six supercells were drawn from the harmonic phonons' own distribution of displacements, with zero-point motion. This is the rms force that the harmonic constants miss in them, as a share of the whole, at the first of 100, 300 and 600 K where it passes 40%. A large share need not shift an element's mean frequency much.

| T (K) | All atoms of F2 | O | K | Se | Ag |
| --- | --- | --- | --- | --- | --- |
| 300 | 49% | 53% | 53% | 44% | 52% |

The bars cover the sampling alone. Incoherent scattering, absorption, scattering by several phonons and the modes' widths are left out, as is which Q and E an instrument can reach. In F2 49% of the rms force at 300 K isn't harmonic, so its values at that temperature and above are rough. No separate long-range electric term is added to the phonons, so the splitting of longitudinal from transverse optical modes is missing at Γ and rough near it.
